# Growing a film: the amorphous limit and substrates: Li2Pb3XeO9, polymorph S74

The nominal charges in Li2Pb3XeO9 are Li +1, Pb +4, Xe +4 and O -2.

Five copies of S1, of 120 atoms each, were melted in the learned potential at 2500 K, which is superheated and no melting point, and held there for 8 ps. Each liquid was relaxed as it stood, and also cooled from 1875 to 500 K at 43 K/ps and then relaxed.

To melt it, the crystal was expanded and heated in steps. The slowest element's mean square displacement in each step, as the median of the five, and then in each held liquid over its second half:
```
1200 K  0.69 Å²
1600 K  0.90 Å²
2000 K  2.76 Å²
2500 K  9.43 Å²
in the liquids: 15.4 20.4 15.7 14.3 13.9 Å²
```

Energies in meV/atom at 0 K. Strongest Bragg peak (S1 has 0.48; above 0.5 not counted as a glass, a test that a recrystallised sample would pass here). Share of the nominal anions bonded to another one.
```
melt  quench   E - E(S1)  V/V(S1)  Bragg peak  paired anions
   1  at once     +175.5     1.09        0.12           0.58
   2  at once     +178.2     1.14        0.14           0.58
   3  at once     +127.3     1.12        0.16           0.53
   4  at once     +158.7     1.18        0.11           0.56
   5  at once     +154.3     1.14        0.14           0.58
   1  cooled      +107.9     1.18        0.15           0.53
   2  cooled      +131.4     1.19        0.21           0.61
   3  cooled       +94.4     1.23        0.15           0.53
   4  cooled      +112.8     1.20        0.16           0.53
   5  cooled      +117.3     1.23        0.13           0.58
at once: 5 glasses, lowest +127.3, mean +158.8, standard deviation 20.4
cooled: 5 glasses, lowest +94.4, mean +112.8, standard deviation 13.5
```

The samples are small and were cooled in picoseconds, so a real amorphous film would lie lower, and the limit is an upper bound. The standard deviation is between melts, and leaves out the error of the potential. Only lattices were compared, with nothing calculated of the interface or of reactions at it. Matches in large cells often arise by chance. The glasses have more bonds between anions than the crystal, so they aren't quite the same compound in another arrangement.

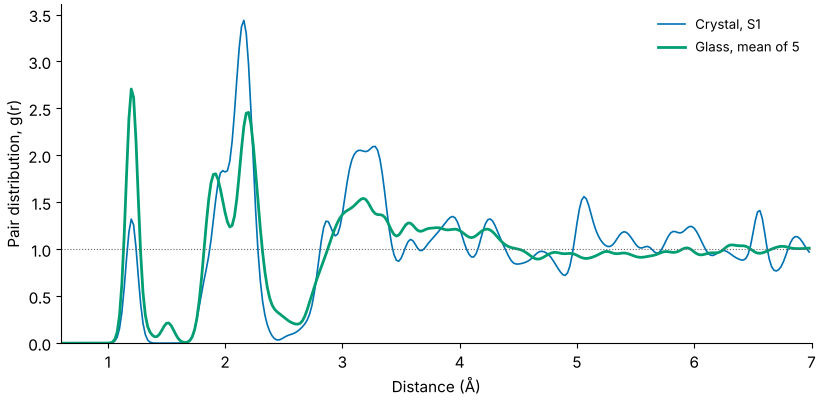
The pair distribution of all atoms in S1 and in the cooled glasses, broadened by 0.05 Å.

Each close polymorph's matches follow. Planes are indexed in the conventional cell on the first line, and a positive strain stretches the film.

```
S74: P1, a b c 6.744 10.216 16.101, angles 96.8 93.2 90.6, from DFT
substrate  face        film plane  cells, film:substrate  area (Å²)  film's strains (%)
Cu         (1 1 1)     (0 1 0)                      1:20      109.8  +2.54 -1.24
MgO        (0 0 1)     (0 1 0)                      1:12      105.2  -0.12 -2.88
substrates that match: 2 of 29
```

```
S47: P1, a b c 6.736 10.232 16.071, angles 97.0 94.2 90.8, from DFT
substrate  face        film plane  cells, film:substrate  area (Å²)  film's strains (%)
MgO        (0 0 1)     (0 1 0)                      1:12      105.2  -0.61 -1.99
Cu         (1 1 1)     (0 1 0)                      1:19      104.3  -0.67 -2.74
substrates that match: 2 of 29
```

```
S98: P1, a b c 6.826 9.897 16.703, angles 94.3 92.0 90.3, from DFT
substrate  face        film plane  cells, film:substrate  area (Å²)  film's strains (%)
GaAs       (1 1 0)     (0 0 1)                       1:3       67.7  +1.39 -1.15
Ge         (1 1 0)     (0 0 1)                       1:3       67.8  +1.47 -1.07
KTaO3      (1 1 0)     (0 0 1)                       1:3       67.3  +1.06 -1.47
substrates that match: 3 of 29
```

```
S667: P1, a b c 5.489 8.081 13.760, angles 84.1 80.0 72.9, from DFT
substrate  face        film plane  cells, film:substrate  area (Å²)  film's strains (%)
CaF2       (0 0 1)     (0 1 0)                       1:5       73.2  +0.68 -2.21
Si         (1 1 0)     (0 1 1)                       1:4       83.5  +0.95 -0.99
GaP        (1 1 0)     (0 1 1)                       1:4       83.7  +1.04 -0.91
AlN        (0 0 0 1)   (0 1 1)                      1:10       83.3  +1.85 -2.13
SrTiO3     (1 1 0)     (0 1 1)                       1:4       85.9  +2.38 +0.40
LaAlO3     (0 0 0 1)   (0 1 0)                       1:3       74.4  +2.91 -2.81
substrates that match: 8 of 29, the first 6 shown
```

```
S4: P1, a b c 6.631 10.076 16.184, angles 93.0 95.2 90.3, from DFT
substrate  face        film plane  cells, film:substrate  area (Å²)  film's strains (%)
MgO        (0 0 1)     (0 1 0)                      1:12      105.2  -0.04 -1.56
Cu         (1 1 1)     (0 1 0)                      1:19      104.3  +0.46 -2.85
substrates that match: 2 of 29
```

```
S2: P1, a b c 6.635 10.084 16.361, angles 94.0 98.1 90.3, from DFT
substrate  face        film plane  cells, film:substrate  area (Å²)  film's strains (%)
SrTiO3     (1 1 0)     (0 1 0)                       1:5      107.4  +1.76 -1.80
substrates that match: 1 of 29
```

```
S7: P1, a b c 6.628 10.096 16.452, angles 93.2 98.8 90.3, from DFT
substrate  face        film plane  cells, film:substrate  area (Å²)  film's strains (%)
SrTiO3     (1 1 0)     (0 1 0)                       1:5      107.4  +2.06 -2.36
substrates that match: 1 of 29
```

```
S5: P1, a b c 6.633 10.087 16.311, angles 94.2 98.1 90.3, from DFT
substrate  face        film plane  cells, film:substrate  area (Å²)  film's strains (%)
SrTiO3     (1 1 0)     (0 1 0)                       1:5      107.4  +1.79 -1.50
GaP        (1 1 0)     (0 1 0)                       1:5      104.6  +0.46 -2.79
Si         (1 1 0)     (0 1 0)                       1:5      104.4  +0.38 -2.87
substrates that match: 3 of 29
```

```
S3: P1, a b c 6.631 10.098 16.247, angles 95.8 92.2 90.3, from DFT
substrate  face        film plane  cells, film:substrate  area (Å²)  film's strains (%)
Cu         (1 1 1)     (0 1 0)                      1:20      109.8  +2.16 -0.18
substrates that match: 1 of 29
```

```
S1: P1, a b c 6.625 10.095 16.305, angles 94.9 92.9 90.3, from DFT
substrate  face        film plane  cells, film:substrate  area (Å²)  film's strains (%)
Cu         (1 1 1)     (0 1 0)                      1:20      109.8  +1.41 +0.36
substrates that match: 1 of 29
```

```
S6: P1, a b c 6.629 10.105 17.001, angles 103.8 99.5 90.1, from DFT
substrate  face        film plane  cells, film:substrate  area (Å²)  film's strains (%)
Si         (1 1 1)     (0 1 -1)                      1:9      115.1  +1.50 -1.48
GaP        (1 1 1)     (0 1 -1)                      1:9      115.3  +1.59 -1.39
Cu         (1 1 1)     (0 1 -1)                     1:21      115.3  +1.59 -1.39
CaF2       (1 1 1)     (0 1 -1)                      1:9      114.2  +1.09 -1.87
substrates that match: 4 of 29
```

```
S8: P1, a b c 6.629 10.109 17.010, angles 103.5 99.4 90.3, from DFT
substrate  face        film plane  cells, film:substrate  area (Å²)  film's strains (%)
GaP        (1 1 1)     (0 1 -1)                      1:9      115.3  +1.43 -1.56
Cu         (1 1 1)     (0 1 -1)                     1:21      115.3  +1.43 -1.56
Si         (1 1 1)     (0 1 -1)                      1:9      115.1  +1.34 -1.64
CaF2       (1 1 1)     (0 1 -1)                      1:9      114.2  +0.93 -2.04
substrates that match: 4 of 29
```

Those substrates' conventional cells, in Å, as relaxed in r²SCAN+rVV10:
```
Cu       Fm-3m     3.561 3.561 3.561
MgO      Fm-3m     4.187 4.187 4.187
GaAs     F-43m     5.649 5.649 5.649
Ge       Fd-3m     5.654 5.654 5.654
KTaO3    Pm-3m     3.982 3.982 3.982
CaF2     Fm-3m     5.413 5.413 5.413
Si       Fd-3m     5.434 5.434 5.434
GaP      F-43m     5.439 5.439 5.439
AlN      P6_3mc    3.101 3.101 4.969
SrTiO3   Pm-3m     3.897 3.897 3.897
LaAlO3   R-3c      5.351 5.351 13.075
```
